# Inelastic neutron scattering: Na3Hg2HN6O19, polymorph F1

The nominal charges in Na3Hg2HN6O19 are Na +1, Hg +2, H +1, N +5 and O -2.

The phonons here are calculated in the learned interatomic potential that was used for the structure search.

A neutron that creates a phonon loses that phonon's energy, so the scattering at each momentum transfer Q maps the spectrum. For one mode of angular frequency ω and eigenvector e, the strength is |Σ b·exp(−Q·U·Q/2)·(Q·e)/√m|²·(n + 1)·ħ/(2ω). Σ runs over the primitive cell's N atoms, b is the natural element's coherent scattering length in pymatgen's table, U the atom's mean square displacement, m its mass and n the mode's occupation. The dynamical matrix is taken at Q with the atoms' positions in its phases, so e already holds the phase factor through which the atoms interfere. S(Q, E) is the sum of the strengths in an energy bin, averaged over the directions of Q, and divided by N and by the bin's width. Modes under 0.1 THz are left out.

Polymorph F1's values are those of ordering F1-1 (P2_1, 62 atoms) alone. It stands for 98% of the weight at 300 K, which is its own and that of any other orderings that weren't calculated and are assigned to it. It is periodic, so disorder among the sites isn't included.

## Polymorph F1

The phonons are the learned potential's, from a supercell of 3534 atoms. In each of 40 shells of Q, 0.25 1/Å thick, 100 vectors were drawn at random. The table gives S(Q, E) in thousandths of fm² per meV and atom, averaged over ranges of Q in 1/Å. Empty rows are skipped. Below the optical modes the scattering comes from few of the vectors, and is the least sure. Warming fills the low modes, but its thermal factor also weakens every one-phonon line, so the warm spectrum can lie under the cold one at high energies.

| Energy (meV) | 20 K, Q 0 to 2 | 20 K, Q 2 to 4 | 20 K, Q 4 to 6 | 20 K, Q 6 to 8 | 20 K, Q 8 to 10 | 300 K, Q 2 to 10 |
| --- | --- | --- | --- | --- | --- | --- |
| 0.0 to 2.6 | 5.3 | 21.0 | 79.5 | 152.0 | 179.3 | 415.1 |
| 2.6 to 5.2 | 11.9 | 89.0 | 240.5 | 462.6 | 591.8 | 797.6 |
| 5.2 to 7.8 | 12.7 | 78.5 | 220.0 | 396.1 | 500.7 | 463.2 |
| 7.8 to 10.4 | 14.1 | 77.8 | 199.0 | 368.8 | 450.1 | 327.0 |
| 10.4 to 13.0 | 15.4 | 73.5 | 190.8 | 352.7 | 437.6 | 254.2 |
| 13.0 to 15.6 | 12.7 | 62.0 | 159.8 | 290.1 | 356.8 | 179.4 |
| 15.6 to 18.2 | 12.5 | 60.4 | 154.9 | 277.1 | 347.1 | 151.4 |
| 18.2 to 20.8 | 9.0 | 42.8 | 113.3 | 198.7 | 249.8 | 99.7 |
| 20.8 to 23.3 | 7.8 | 34.6 | 90.3 | 158.6 | 201.5 | 76.3 |
| 23.3 to 25.9 | 4.3 | 16.6 | 47.5 | 83.8 | 104.1 | 37.1 |
| 25.9 to 28.5 | 3.0 | 11.1 | 32.9 | 57.3 | 72.8 | 24.7 |
| 28.5 to 31.1 | 1.8 | 6.9 | 18.8 | 33.7 | 43.1 | 14.1 |
| 31.1 to 33.7 | 2.0 | 9.7 | 27.5 | 41.0 | 52.5 | 19.9 |
| 33.7 to 36.3 | 1.2 | 5.2 | 17.7 | 29.9 | 37.1 | 12.2 |
| 36.3 to 38.9 | 0.7 | 3.0 | 9.2 | 16.8 | 19.5 | 6.2 |
| 49.3 to 51.9 | 0.4 | 3.8 | 10.7 | 14.6 | 20.6 | 7.2 |
| 57.1 to 59.7 | 0.2 | 2.2 | 7.7 | 12.5 | 16.9 | 5.2 |
| 59.7 to 62.3 | 0.0 | 0.3 | 0.8 | 1.4 | 2.1 | 0.6 |
| 88.2 to 90.8 | 0.9 | 4.4 | 23.8 | 35.1 | 40.8 | 9.1 |
| 90.8 to 93.4 | 0.9 | 4.0 | 22.8 | 34.0 | 40.5 | 9.5 |
| 93.4 to 96.0 | 0.9 | 4.1 | 22.2 | 33.9 | 39.6 | 9.4 |
| 98.6 to 101.2 | 0.1 | 1.6 | 4.0 | 6.2 | 10.3 | 2.3 |
| 101.2 to 103.8 | 1.6 | 20.8 | 61.2 | 96.9 | 141.8 | 34.3 |
| 103.8 to 106.4 | 1.3 | 7.4 | 15.2 | 19.7 | 20.3 | 7.7 |
| 129.7 to 132.3 | 0.4 | 2.0 | 4.8 | 7.7 | 8.9 | 2.6 |
| 132.3 to 134.9 | 1.8 | 5.2 | 18.0 | 26.7 | 35.8 | 8.1 |
| 134.9 to 137.5 | 1.2 | 5.9 | 11.8 | 15.4 | 15.8 | 6.1 |
| 163.4 to 166.0 | 0.3 | 3.7 | 5.8 | 10.9 | 19.5 | 4.1 |
| 166.0 to 168.6 | 0.4 | 5.5 | 8.5 | 16.5 | 28.2 | 6.2 |
| 168.6 to 171.2 | 0.4 | 5.4 | 8.5 | 16.2 | 28.1 | 6.2 |
| 171.2 to 173.8 | 0.3 | 4.2 | 5.9 | 12.0 | 20.4 | 4.5 |
| 173.8 to 176.4 | 0.1 | 1.4 | 2.1 | 3.5 | 6.8 | 1.5 |
| 179.0 to 181.6 | 0.1 | 1.8 | 2.6 | 4.7 | 8.6 | 1.9 |
| 181.6 to 184.2 | 0.4 | 6.1 | 9.6 | 17.7 | 31.5 | 6.7 |
| 184.2 to 186.8 | 0.3 | 3.9 | 5.9 | 10.6 | 18.8 | 4.1 |
| 186.8 to 189.4 | 0.4 | 6.0 | 9.1 | 15.7 | 29.8 | 6.2 |
| 189.4 to 192.0 | 0.1 | 1.1 | 1.7 | 2.8 | 5.4 | 1.2 |
| 438.4 to 441.0 | 0.3 | 1.6 | 3.6 | 6.1 | 5.9 | 2.2 |
| 441.0 to 443.6 | 0.0 | 0.3 | 0.6 | 1.0 | 0.9 | 0.4 |

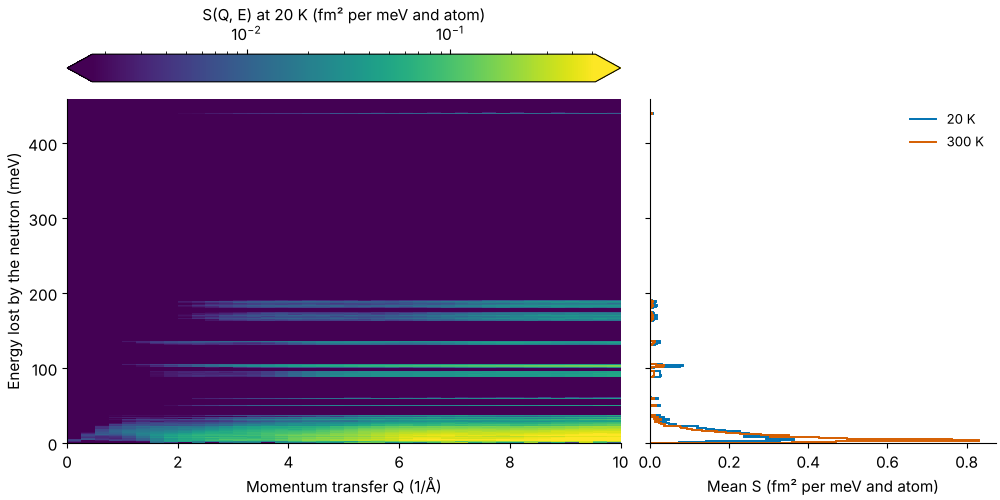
The coherent one-phonon scattering by a powder of F1 at 20 K (left, on a logarithmic scale), and its mean over Q from 2 to 10 1/Å at two temperatures (right). The speckle comes from sampling 100 vectors in each shell of Q.

These are the peaks of the mean spectrum at 20 K. A peak is a bin, 1.30 meV wide, that stands over three combined standard errors above the dip between it and any higher one. The search starts after the first bin that lies wholly above 0.1 THz, and at most the ten highest are listed.

| Energy (meV) | THz | S (fm² per meV and atom) | Standard error of S over ten batches of directions |
| --- | --- | --- | --- |
| 4.5 | 1.10 | 0.3630 | ±0.0032 |
| 9.7 | 2.35 | 0.3111 | ±0.0025 |
| 16.2 | 3.92 | 0.2312 | ±0.0023 |
| 25.3 | 6.12 | 0.0657 | ±0.0006 |
| 31.8 | 7.68 | 0.0471 | ±0.0008 |
| 34.4 | 8.31 | 0.0363 | ±0.0005 |
| 49.9 | 12.07 | 0.0248 | ±0.0004 |
| 90.1 | 21.80 | 0.0268 | ±0.0003 |
| 103.1 | 24.93 | 0.0845 | ±0.0006 |
| 134.2 | 32.46 | 0.0249 | ±0.0002 |

## Limits

As a test, six supercells were drawn from the harmonic phonons' own distribution of displacements, with zero-point motion. This is the rms force that the harmonic constants miss in them, as a share of the whole, at the first of 100, 300 and 600 K where it passes 40%. The test's supercell is smaller than the phonons', and has harmonic constants of its own. A large share need not shift an element's mean frequency much.

| T (K) | All atoms of F1 | H | N | O | Na | Hg |
| --- | --- | --- | --- | --- | --- | --- |
| 100 | 26% | 41% | 21% | 29% | 33% | 27% |
| 300 | 41% | 50% | 26% | 49% | 49% | 45% |

The bars cover the sampling alone. Incoherent scattering, absorption, scattering by several phonons and the modes' widths are left out, as is which Q and E an instrument can reach. In F1 41% of the rms force at 300 K isn't harmonic, so its values at that temperature and above are rough. For H in F1 41% of the rms force isn't harmonic at 100 K, so that element's motion is rough from there. No separate long-range electric term is added to the phonons, so the splitting of longitudinal from transverse optical modes is missing at Γ and rough near it. Neutrons are strongly absorbed by natural Hg, and that absorption is left out. Ordinary hydrogen scatters mostly incoherently, so a measured spectrum would follow its own motion instead.
